# Raman spectrum: Be2VBr8, polymorph S69

The nominal charges in Be2VBr8 are Be +2, V +4 and Br -1.

## The Raman tensors

A vibration scatters light if it changes the polarisability. The modes are from r²SCAN+rVV10 with a Hubbard U of 4.66 eV on V. Each allowed mode was frozen in, by 0.03 Å for the atom that moves most and in both senses, and ε∞ was calculated for both in HSE06, in our DFT code, on a mesh of 3×3×2 k-points. The slope of the polarisability is V/4π times that of ε∞, and was averaged over the symmetry. This took the place of third-order perturbation theory, which was used only without spin.

The log of the vibrations tells of the spins and the U.

Our DFT code returned these values of ε∞, as xx, yy, zz, yz, xz and xy, with the normal coordinate Q in Å √amu:

| cm⁻¹ | Symmetry | Q | At +Q | At −Q |
| --- | --- | --- | --- | --- |
| 28.7 | A | 0.7409 | 3.362546 3.406837 3.262863 0.002942 0.026513 0.001751 | 3.359447 3.407487 3.258865 0.002802 0.028544 0.001696 |
| 31.9 | B | 0.6065 | 3.360639 3.407043 3.260509 0.002953 0.027624 0.004344 | 3.360597 3.406960 3.260444 0.002786 0.027564 -0.000900 |
| 35.9 | A | 0.7287 | 3.362231 3.406761 3.262179 0.002929 0.028711 0.001757 | 3.360427 3.407056 3.259706 0.002810 0.026338 0.001689 |
| 44.8 | B | 0.4201 | 3.360739 3.407308 3.260612 0.004270 0.027674 0.001113 | 3.360744 3.407288 3.260547 0.001468 0.027669 0.002333 |
| 50.7 | B | 0.6185 | 3.360836 3.407308 3.260320 0.004981 0.027669 -0.000278 | 3.360843 3.407378 3.260363 0.000756 0.027687 0.003725 |
| 50.9 | A | 0.7120 | 3.355728 3.407159 3.263245 0.002940 0.028455 0.001761 | 3.367222 3.407333 3.259950 0.002803 0.026057 0.001685 |
| 54.7 | B | 0.5211 | 3.361696 3.407719 3.260570 0.002581 0.027633 -0.001477 | 3.361709 3.407689 3.260507 0.003161 0.027619 0.004925 |
| 68.2 | A | 0.4634 | 3.356672 3.421479 3.248727 0.002872 0.019855 0.001724 | 3.363349 3.393302 3.274751 0.002862 0.034362 0.001719 |
| 73.4 | A | 0.4445 | 3.375104 3.392486 3.264058 0.002824 0.012701 0.001704 | 3.347060 3.423400 3.257679 0.002919 0.042124 0.001744 |
| 75.7 | B | 0.5077 | 3.364978 3.407168 3.261892 0.019757 0.029021 -0.012265 | 3.364987 3.407046 3.261699 -0.014010 0.028940 0.015717 |
| 78.2 | A | 0.5334 | 3.388363 3.418077 3.233947 0.002850 0.033370 0.001725 | 3.334095 3.399376 3.288119 0.002891 0.020722 0.001720 |
| 91.8 | B | 0.5677 | 3.361886 3.407679 3.261341 0.008546 0.027485 0.021459 | 3.361811 3.407509 3.261161 -0.002800 0.027371 -0.018008 |
| 94.0 | A | 0.5570 | 3.346767 3.407182 3.270224 0.002822 0.005212 0.001693 | 3.374643 3.407746 3.251814 0.002917 0.049597 0.001753 |
| 105.7 | B | 0.5137 | 3.360852 3.407169 3.260869 0.004674 0.027737 0.002739 | 3.360853 3.407239 3.260904 0.001065 0.027740 0.000707 |
| 108.2 | B | 0.5140 | 3.360897 3.407260 3.260714 0.003707 0.027476 0.003615 | 3.360880 3.407200 3.260660 0.002035 0.027465 -0.000167 |
| 109.8 | B | 0.5077 | 3.360867 3.407289 3.260753 0.000641 0.027682 -0.002056 | 3.360899 3.407346 3.260776 0.005105 0.027716 0.005506 |
| 111.8 | B | 0.5079 | 3.360819 3.407274 3.260746 -0.004378 0.027509 0.003579 | 3.360895 3.407396 3.260879 0.010122 0.027584 -0.000131 |
| 168.0 | A | 0.5434 | 3.367896 3.406670 3.254491 0.002854 0.020278 0.001712 | 3.354704 3.407443 3.267798 0.002894 0.035210 0.001739 |
| 170.9 | A | 0.5329 | 3.360869 3.405438 3.261786 0.002938 0.027571 0.001787 | 3.360596 3.409462 3.259755 0.002809 0.027647 0.001663 |
| 202.3 | A | 0.6286 | 3.381227 3.422012 3.266001 0.003012 0.028366 0.001809 | 3.344606 3.393852 3.257030 0.002749 0.027166 0.001649 |
| 203.6 | A | 0.6259 | 3.447925 3.462217 3.327963 0.003257 0.032780 0.001960 | 3.282971 3.356957 3.198747 0.002548 0.023122 0.001525 |
| 330.3 | A | 0.2626 | 3.357180 3.408251 3.261428 0.002905 0.024575 0.001741 | 3.359736 3.412669 3.258919 0.002830 0.028198 0.001701 |
| 334.3 | B | 0.2610 | 3.365726 3.405297 3.261201 0.001220 0.029962 0.005975 | 3.365690 3.405283 3.261194 0.004521 0.029937 -0.002526 |
| 373.1 | B | 0.2525 | 3.361208 3.407462 3.260724 0.003145 0.027666 0.001047 | 3.361205 3.407457 3.260736 0.002595 0.027655 0.002400 |
| 380.0 | B | 0.1302 | 3.360589 3.406873 3.260382 0.003848 0.027562 -0.000180 | 3.360609 3.406893 3.260376 0.001888 0.027570 0.003624 |
| 381.8 | B | 0.1303 | 3.360583 3.406836 3.260352 0.000070 0.027635 0.001211 | 3.360609 3.406928 3.260485 0.005667 0.027706 0.002234 |
| 427.3 | A | 0.1307 | 3.360646 3.407146 3.260607 0.002899 0.027631 0.001736 | 3.360337 3.406833 3.259963 0.002838 0.027604 0.001708 |
| 516.4 | B | 0.1316 | 3.360891 3.407011 3.260758 0.003491 0.027600 0.001127 | 3.360869 3.407047 3.260786 0.002251 0.027602 0.002319 |
| 529.5 | B | 0.1326 | 3.360869 3.407191 3.260962 0.005417 0.027648 0.003080 | 3.360801 3.407019 3.260832 0.000332 0.027581 0.000373 |
| 598.1 | A | 0.1289 | 3.360288 3.407520 3.259402 0.002926 0.028228 0.001779 | 3.361285 3.407117 3.262153 0.002819 0.027010 0.001671 |

So the Raman tensors, in Å²/√amu, are as follows, with one for each partner of a degenerate mode.

| cm⁻¹ | Symmetry | xx | yy | zz | yz | xz | xy |
| --- | --- | --- | --- | --- | --- | --- | --- |
| 28.7 | A | 0.054 | -0.011 | 0.069 | 0.000 | -0.035 | 0.000 |
| 31.9 | B | 0.000 | 0.000 | 0.000 | 0.004 | 0.000 | 0.110 |
| 35.9 | A | 0.032 | -0.005 | 0.044 | 0.000 | 0.042 | 0.000 |
| 44.8 | B | 0.000 | 0.000 | 0.000 | 0.086 | 0.000 | -0.037 |
| 50.7 | B | 0.000 | 0.000 | 0.000 | 0.087 | 0.000 | -0.083 |
| 50.9 | A | -0.208 | -0.003 | 0.060 | 0.000 | 0.043 | 0.000 |
| 54.7 | B | 0.000 | 0.000 | 0.000 | -0.015 | 0.000 | -0.157 |
| 68.2 | A | -0.185 | 0.782 | -0.723 | 0.000 | -0.403 | 0.000 |
| 73.4 | A | 0.812 | -0.895 | 0.185 | 0.000 | -0.852 | 0.000 |
| 75.7 | B | 0.000 | 0.000 | 0.000 | 0.856 | 0.000 | -0.709 |
| 78.2 | A | 1.309 | 0.451 | -1.307 | 0.000 | 0.305 | 0.000 |
| 91.8 | B | 0.000 | 0.000 | 0.000 | 0.256 | 0.000 | 0.895 |
| 94.0 | A | -0.644 | -0.013 | 0.425 | 0.000 | -1.025 | 0.000 |
| 105.7 | B | 0.000 | 0.000 | 0.000 | 0.090 | 0.000 | 0.051 |
| 108.2 | B | 0.000 | 0.000 | 0.000 | 0.042 | 0.000 | 0.095 |
| 109.8 | B | 0.000 | 0.000 | 0.000 | -0.113 | 0.000 | -0.191 |
| 111.8 | B | 0.000 | 0.000 | 0.000 | -0.367 | 0.000 | 0.094 |
| 168.0 | A | 0.312 | -0.018 | -0.315 | 0.000 | -0.354 | 0.000 |
| 170.9 | A | 0.007 | -0.097 | 0.049 | 0.000 | -0.002 | 0.000 |
| 202.3 | A | 0.750 | 0.576 | 0.184 | 0.000 | 0.025 | 0.000 |
| 203.6 | A | 3.391 | 2.164 | 2.657 | 0.000 | 0.199 | 0.000 |
| 330.3 | A | -0.125 | -0.216 | 0.123 | 0.000 | -0.177 | 0.000 |
| 334.3 | B | 0.000 | 0.000 | 0.000 | -0.162 | 0.000 | 0.420 |
| 373.1 | B | 0.000 | 0.000 | 0.000 | 0.029 | 0.000 | -0.070 |
| 380.0 | B | 0.000 | 0.000 | 0.000 | 0.193 | 0.000 | -0.375 |
| 381.8 | B | 0.000 | 0.000 | 0.000 | -0.553 | 0.000 | -0.101 |
| 427.3 | A | 0.030 | 0.031 | 0.063 | 0.000 | 0.003 | 0.000 |
| 516.4 | B | 0.000 | 0.000 | 0.000 | 0.121 | 0.000 | -0.116 |
| 529.5 | B | 0.000 | 0.000 | 0.000 | 0.494 | 0.000 | 0.261 |
| 598.1 | A | -0.100 | 0.040 | -0.275 | 0.000 | 0.122 | 0.000 |

## The lines of a powder

A powder sees only a tensor's mean a and its anisotropy γ, summed in squares over any partners. The activity, here for each primitive cell, is 45a² + 7γ², and the depolarisation ratio is 3γ²/(45a² + 4γ²), which is 0.75 unless the mode keeps the whole symmetry. For the strongest line, at 204 cm⁻¹ (A), a² = 7.4927 and γ² = 1.2625 Å⁴/amu, so 45a² + 7γ² = 346.01. A line's area is the activity times (ν₀ − ν)⁴ (n + 1)/ν, where ν₀ is the laser's 18,797 cm⁻¹ and n is the mode's occupation, here 0.604 at 300 K. These modes include polar ones. Light that is sent straight back makes a wave along its own path, whose field mixes those modes and moves some of their scattering to other frequencies. So the waves were found for 300 directions, and each one's scattering was shared among the modes that it is made of, with a weight of 1/(1 + (Δ/15 cm⁻¹)⁴) for its distance Δ from each. That usually lowers a polar line's activity, and mixing can raise it. The depolarisation ratios are those of the plain tensors. For this line the activity that is seen becomes 345.91. As the share of the light that is sent straight back, this line's is 588 × 10⁻⁹ per cm and steradian.

| cm⁻¹ | Symmetry | a² | γ² | Activity (Å⁴/amu) | Activity seen | Depolarisation | Area (strongest = 100) | Kinetic energy and motion |
| --- | --- | --- | --- | --- | --- | --- | --- | --- |
| 28.7 | A | 0.0014 | 0.0092 | 0.127 | 0.127 | 0.28 | 1.3 | Br 94% |
| 31.9 | B | 0 | 0.0366 | 0.256 | 0.256 | 0.75 | 2.2 | Br 90% |
| 35.9 | A | 0.0005 | 0.0072 | 0.0752 | 0.0751 | 0.40 | 0.5 | Br 96% |
| 44.8 | B | 0 | 0.0263 | 0.184 | 0.182 | 0.75 | 0.8 | Br 99% |
| 50.7 | B | 0 | 0.0435 | 0.304 | 0.308 | 0.75 | 1.1 | Br 93% |
| 50.9 | A | 0.0025 | 0.0642 | 0.564 | 0.569 | 0.52 | 2.0 | Br 100% |
| 54.7 | B | 0 | 0.0745 | 0.521 | 0.516 | 0.75 | 1.5 | Br 97% |
| 68.2 | A | 0.0018 | 2.23 | 15.7 | 15.6 | 0.74 | 31.0 | Br 97% |
| 73.4 | A | 0.0011 | 4.41 | 30.9 | 31.4 | 0.75 | 54.4 | Br 92% |
| 75.7 | B | 0 | 3.71 | 25.9 | 27.3 | 0.75 | 44.6 | Br 82%, V 18% |
| 78.2 | A | 0.0228 | 5.61 | 40.3 | 38.4 | 0.72 | 59.2 | Br 92% |
| 91.8 | B | 0 | 2.60 | 18.2 | 18.3 | 0.75 | 21.0 | Br 87% |
| 94.0 | A | 0.0060 | 4.02 | 28.4 | 28.4 | 0.74 | 31.3 | Br 100% |
| 105.7 | B | 0 | 0.0323 | 0.226 | 0.219 | 0.75 | 0.2 | Br 98% |
| 108.2 | B | 0 | 0.0323 | 0.226 | 0.232 | 0.75 | 0.2 | Br 98% |
| 109.8 | B | 0 | 0.148 | 1.04 | 1.03 | 0.75 | 0.9 | Br 95% |
| 111.8 | B | 0 | 0.431 | 3.02 | 3.03 | 0.75 | 2.4 | Br 95% |
| 168.0 | A | 0 | 0.671 | 4.70 | 4.69 | 0.75 | 1.9 | Br 97% |
| 170.9 | A | 0.0002 | 0.0170 | 0.128 | 0.128 | 0.67 | 0.0 | Br 100% |
| 202.3 | A | 0.253 | 0.254 | 13.2 | 13.2 | 0.06 | 3.8 | Br 100% |
| 203.6 | A | 7.49 | 1.26 | 346 | 346 | 0.01 | 100.0 | Br 100% |
| 330.3 | A | 0.0053 | 0.187 | 1.55 | 1.68 | 0.57 | 0.2 | V 66%, Br 34%; stretches V–Br |
| 334.3 | B | 0 | 0.607 | 4.25 | 3.29 | 0.75 | 0.4 | V 67%, Br 33%; stretches V–Br |
| 373.1 | B | 0 | 0.0171 | 0.119 | 0.411 | 0.75 | 0.0 | V 72%, Br 27%; stretches V–Br |
| 380.0 | B | 0 | 0.534 | 3.74 | 3.55 | 0.75 | 0.4 | Be 95%; stretches Be–Br |
| 381.8 | B | 0 | 0.947 | 6.63 | 6.63 | 0.75 | 0.7 | Be 95%; stretches Be–Br |
| 427.3 | A | 0.0017 | 0.0011 | 0.0854 | 0.0859 | 0.04 | 0.0 | Be 95%; stretches Be–Br |
| 516.4 | B | 0 | 0.0849 | 0.594 | 1.25 | 0.75 | 0.1 | Be 92%; stretches Be–Br |
| 529.5 | B | 0 | 0.937 | 6.56 | 3.63 | 0.75 | 0.3 | Be 92%; stretches Be–Br |
| 598.1 | A | 0.0124 | 0.119 | 1.39 | 1.39 | 0.35 | 0.1 | Be 97%; stretches Be–Br |

The Raman tensors are static ones, which hold for a laser well below the crystal's electronic transitions. On its k-mesh, r²SCAN+rVV10+U gives a gap of 1.33 eV and a smallest direct gap of 1.47 eV. The HSE06 run for the field gives a gap of 1.92 eV on its own mesh. The laser's 2.33 eV is above every gap calculated here, so the crystal is likely to absorb the light and scatter it resonantly.

These gaps are only a guide to where absorption starts, since semilocal functionals tend to make gaps too small, a k-mesh can miss the band edges, and excitons are left out. The modes' frequencies and symmetries don't depend on the laser, but the strengths are those of scattering far from resonance, and a spectrum measured with this laser may have different ones.

A band gap doesn't give the energies of any transitions within the d shell of V, which can lie below it. One near the laser's energy could change the lines' strengths.

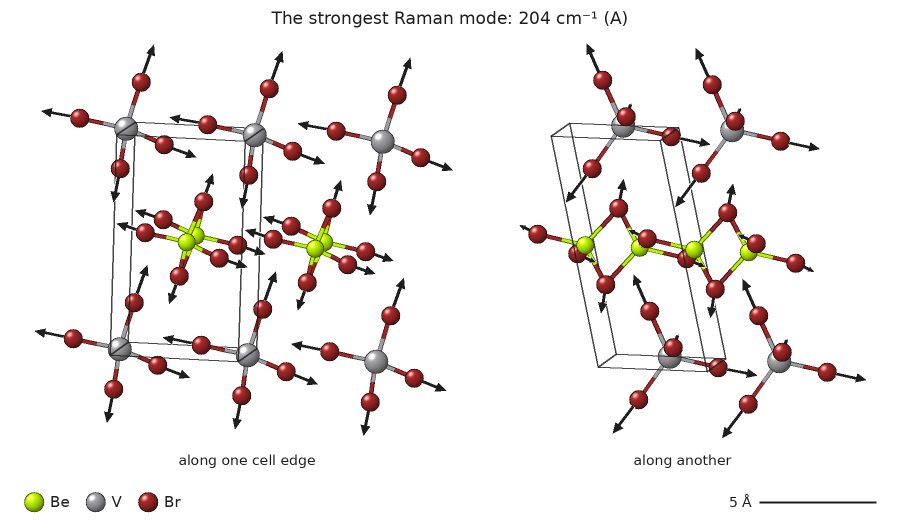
The strongest Raman mode of polymorph S69 of Be2VBr8, at 204 cm⁻¹ (A). Its kinetic energy and motion: Br 100%. The arrows give the atoms' displacements, much enlarged and seen along two edges of the cell. Those under 15% of the largest are left out.

With each line a Lorentzian of 6 cm⁻¹, an assumed width, the spectrum's peaks are as follows, in % of the tallest.

| cm⁻¹ | Height |
| --- | --- |
| 32 | 3.5 |
| 52 | 6.3 |
| 76 | 100.0 |
| 93 | 43.3 |
| 111 | 5.1 |
| 168 | 2.4 |
| 204 | 85.9 |
| 334 | 0.5 |
| 381 | 0.9 |
| 516 | 0.1 |
| 530 | 0.2 |

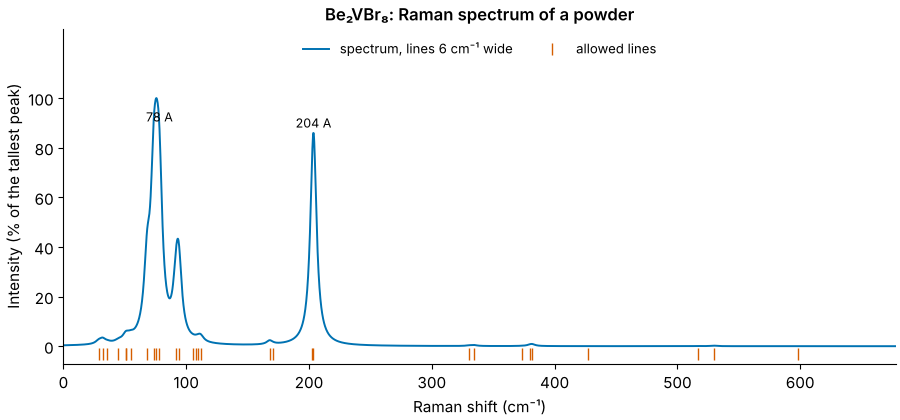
The Stokes Raman spectrum of a powder of polymorph S69 of Be2VBr8, for a laser at 532 nm and 300 K, with resonance left out, with an assumed width of 6 cm⁻¹. The ticks mark every real line that symmetry allows.

## Error bars

Strong modes were repeated from a mesh of 5×4×2, which returned:

| cm⁻¹ | Symmetry | Q | At +Q | At −Q |
| --- | --- | --- | --- | --- |
| 203.6 | A | 0.6259 | 3.467860 3.493925 3.332781 0.003726 0.035065 0.001922 | 3.297559 3.381824 3.202501 0.002711 0.024762 0.001329 |
| 78.2 | A | 0.5334 | 3.405827 3.446560 3.238172 0.003125 0.035348 0.001635 | 3.350551 3.426784 3.292382 0.003212 0.022586 0.001544 |

For the mode at 204 cm⁻¹ (A), the tensor above, which is averaged over the symmetry, has a summed square of 23.32 Å⁴/amu. Times (8πQ/V)², with V = 323.38 Å³, that is 0.05517 for the change in ε∞. The repeat gives 0.05876, which differs by 7%, rounded up. For the mode at 78 cm⁻¹ (A), the tensor above, which is averaged over the symmetry, has a summed square of 3.81 Å⁴/amu. Times (8πQ/V)², with V = 323.38 Å³, that is 0.006549 for the change in ε∞. The repeat gives 0.006711, which differs by 3%, rounded up. The areas are uncertain by about as much.

The error bars are numerical, and rounded up. They leave out the functional's own error, which is usually the larger, and all effects of temperature.

```
Our DFT code, HSE06 with spin, ε∞ of a frozen mode: 11 atoms (C2 at rest), 3×3×2 k-points, 500 eV, 49 s (median of 60 runs) on one NVIDIA GB200 GPU
Our DFT code, HSE06 with spin, ε∞ of a frozen mode, from a finer mesh: 11 atoms (C2 at rest), 5×4×2 k-points, 500 eV, 91 s (median of 4 runs) on one NVIDIA GB200 GPU
```

## Limits

The polarisability is the static one. Widths are assumed, and overtones and longitudinal lines are left out.
